# Inelastic neutron scattering: Si3SnGeO9, polymorph F1

The nominal charges in Si3SnGeO9 are Si +4, Sn +2, Ge +4 and O -2.

The phonons here are calculated in the learned interatomic potential that was used for the structure search.

A neutron that creates a phonon loses that phonon's energy, so the scattering at each momentum transfer Q maps the spectrum. For one mode of angular frequency ω and eigenvector e, the strength is |Σ b·exp(−Q·U·Q/2)·(Q·e)/√m|²·(n + 1)·ħ/(2ω). Σ runs over the primitive cell's N atoms, b is the natural element's coherent scattering length in pymatgen's table, U the atom's mean square displacement, m its mass and n the mode's occupation. The dynamical matrix is taken at Q with the atoms' positions in its phases, so e already holds the phase factor through which the atoms interfere. S(Q, E) is the sum of the strengths in an energy bin, averaged over the directions of Q, and divided by N and by the bin's width. Modes under 0.1 THz are left out.

Polymorph F1 is an ensemble of orderings. This covers ordering F1-28 (P1, 56 atoms), ordering F1-1 (P-1, 56 atoms) and ordering F1-127 (P1, 56 atoms), which stand for 66%, 17% and 13% of its weight at 300 K, each for itself and for any uncalculated orderings that are assigned to it.

## Ordering F1-28

The phonons are the learned potential's, from a supercell of 2968 atoms. In each of 40 shells of Q, 0.25 1/Å thick, 100 vectors were drawn at random. The table gives S(Q, E) in thousandths of fm² per meV and atom, averaged over ranges of Q in 1/Å. Empty rows are skipped. Below the optical modes the scattering comes from few of the vectors, and is the least sure. Warming fills the low modes, but its thermal factor also weakens every one-phonon line, so the warm spectrum can lie under the cold one at high energies.

| Energy (meV) | 20 K, Q 0 to 2 | 20 K, Q 2 to 4 | 20 K, Q 4 to 6 | 20 K, Q 6 to 8 | 20 K, Q 8 to 10 | 300 K, Q 2 to 10 |
| --- | --- | --- | --- | --- | --- | --- |
| 0.0 to 2.6 | 0.7 | 4.0 | 11.3 | 56.2 | 48.8 | 186.0 |
| 2.6 to 5.2 | 2.8 | 20.2 | 63.4 | 113.0 | 179.7 | 320.6 |
| 5.2 to 7.8 | 3.7 | 26.1 | 80.2 | 136.0 | 211.8 | 283.9 |
| 7.8 to 10.5 | 3.5 | 31.2 | 97.1 | 152.8 | 236.3 | 248.4 |
| 10.5 to 13.1 | 3.2 | 25.9 | 82.6 | 131.0 | 203.7 | 169.5 |
| 13.1 to 15.7 | 2.7 | 20.2 | 62.7 | 102.4 | 150.7 | 109.7 |
| 15.7 to 18.3 | 1.7 | 15.9 | 46.7 | 74.4 | 110.2 | 73.3 |
| 18.3 to 20.9 | 1.7 | 15.5 | 43.9 | 75.0 | 113.5 | 66.1 |
| 20.9 to 23.5 | 1.5 | 13.0 | 37.6 | 58.8 | 92.2 | 49.3 |
| 23.5 to 26.2 | 1.1 | 9.9 | 29.6 | 43.2 | 65.0 | 34.4 |
| 26.2 to 28.8 | 1.1 | 9.6 | 28.3 | 42.8 | 65.7 | 32.4 |
| 28.8 to 31.4 | 1.2 | 10.4 | 29.9 | 47.2 | 73.3 | 33.8 |
| 31.4 to 34.0 | 1.0 | 9.2 | 24.6 | 41.8 | 60.9 | 27.5 |
| 34.0 to 36.6 | 0.9 | 7.5 | 21.2 | 34.5 | 51.8 | 22.3 |
| 36.6 to 39.2 | 1.1 | 8.5 | 24.6 | 39.0 | 57.5 | 24.1 |
| 39.2 to 41.9 | 1.3 | 8.9 | 24.7 | 39.5 | 60.2 | 24.0 |
| 41.9 to 44.5 | 1.5 | 9.2 | 25.4 | 42.3 | 64.4 | 24.7 |
| 44.5 to 47.1 | 1.1 | 6.4 | 17.7 | 28.9 | 45.0 | 16.7 |
| 47.1 to 49.7 | 1.1 | 7.3 | 20.1 | 32.0 | 50.9 | 18.6 |
| 49.7 to 52.3 | 1.1 | 6.8 | 18.4 | 30.7 | 48.3 | 17.5 |
| 52.3 to 54.9 | 1.1 | 6.4 | 17.6 | 30.6 | 46.8 | 17.0 |
| 54.9 to 57.5 | 1.0 | 6.0 | 17.3 | 28.8 | 44.5 | 16.2 |
| 57.5 to 60.2 | 0.7 | 4.4 | 12.4 | 20.7 | 32.0 | 11.7 |
| 60.2 to 62.8 | 0.5 | 2.5 | 7.6 | 12.3 | 19.9 | 7.0 |
| 62.8 to 65.4 | 0.2 | 1.2 | 3.2 | 5.1 | 8.5 | 2.9 |
| 65.4 to 68.0 | 0.3 | 1.8 | 5.2 | 8.6 | 14.1 | 4.9 |
| 68.0 to 70.6 | 0.3 | 1.8 | 5.6 | 9.8 | 14.8 | 5.2 |
| 70.6 to 73.2 | 0.3 | 1.5 | 4.3 | 7.8 | 11.9 | 4.1 |
| 73.2 to 75.9 | 0.2 | 1.3 | 3.6 | 6.1 | 9.5 | 3.3 |
| 75.9 to 78.5 | 0.2 | 1.1 | 2.9 | 4.8 | 7.8 | 2.7 |
| 78.5 to 81.1 | 0.2 | 0.9 | 2.3 | 4.1 | 7.1 | 2.3 |
| 81.1 to 83.7 | 0.3 | 1.6 | 4.2 | 7.3 | 11.8 | 4.1 |
| 83.7 to 86.3 | 0.3 | 1.6 | 3.8 | 7.3 | 11.5 | 4.0 |
| 86.3 to 88.9 | 0.1 | 0.5 | 1.4 | 2.4 | 3.8 | 1.3 |
| 88.9 to 91.6 | 0.2 | 1.0 | 2.3 | 4.3 | 6.7 | 2.4 |
| 91.6 to 94.2 | 0.3 | 1.3 | 3.5 | 6.3 | 10.2 | 3.6 |
| 94.2 to 96.8 | 0.1 | 0.6 | 1.3 | 2.6 | 3.9 | 1.4 |
| 96.8 to 99.4 | 0.3 | 1.9 | 4.0 | 8.2 | 11.8 | 4.2 |
| 99.4 to 102.0 | 0.2 | 1.8 | 3.5 | 8.0 | 10.1 | 4.0 |
| 102.0 to 104.6 | 0.0 | 0.3 | 0.5 | 1.2 | 1.4 | 0.6 |
| 107.2 to 109.9 | 0.1 | 1.0 | 2.0 | 4.5 | 6.1 | 2.0 |
| 109.9 to 112.5 | 0.1 | 0.6 | 1.5 | 2.7 | 4.0 | 1.3 |
| 112.5 to 115.1 | 0.1 | 0.9 | 1.7 | 3.7 | 5.3 | 1.8 |
| 115.1 to 117.7 | 0.2 | 1.3 | 2.7 | 5.7 | 7.9 | 2.7 |
| 117.7 to 120.3 | 0.1 | 0.7 | 1.3 | 3.1 | 4.1 | 1.5 |
| 120.3 to 122.9 | 0.1 | 1.4 | 2.6 | 5.9 | 7.1 | 2.8 |
| 122.9 to 125.6 | 0.2 | 1.9 | 3.6 | 7.2 | 10.3 | 3.8 |
| 125.6 to 128.2 | 0.2 | 1.3 | 2.6 | 5.6 | 7.3 | 2.8 |
| 128.2 to 130.8 | 0.3 | 2.2 | 4.1 | 9.3 | 11.5 | 4.3 |
| 130.8 to 133.4 | 0.3 | 2.6 | 4.6 | 11.0 | 12.8 | 5.0 |
| 133.4 to 136.0 | 0.3 | 2.4 | 4.4 | 9.9 | 12.5 | 4.7 |
| 136.0 to 138.6 | 0.2 | 1.2 | 2.5 | 5.7 | 7.2 | 2.7 |
| 138.6 to 141.3 | 0.4 | 1.8 | 3.4 | 8.1 | 10.8 | 4.0 |
| 141.3 to 143.9 | 0.3 | 1.8 | 3.4 | 7.9 | 10.5 | 3.9 |
| 143.9 to 146.5 | 0.2 | 1.0 | 1.9 | 4.4 | 5.8 | 2.1 |
| 146.5 to 149.1 | 0.2 | 0.9 | 1.8 | 4.2 | 5.5 | 2.0 |
| 149.1 to 151.7 | 0.1 | 0.7 | 1.4 | 3.3 | 4.3 | 1.5 |
| 151.7 to 154.3 | 0.0 | 0.1 | 0.2 | 0.6 | 0.6 | 0.2 |

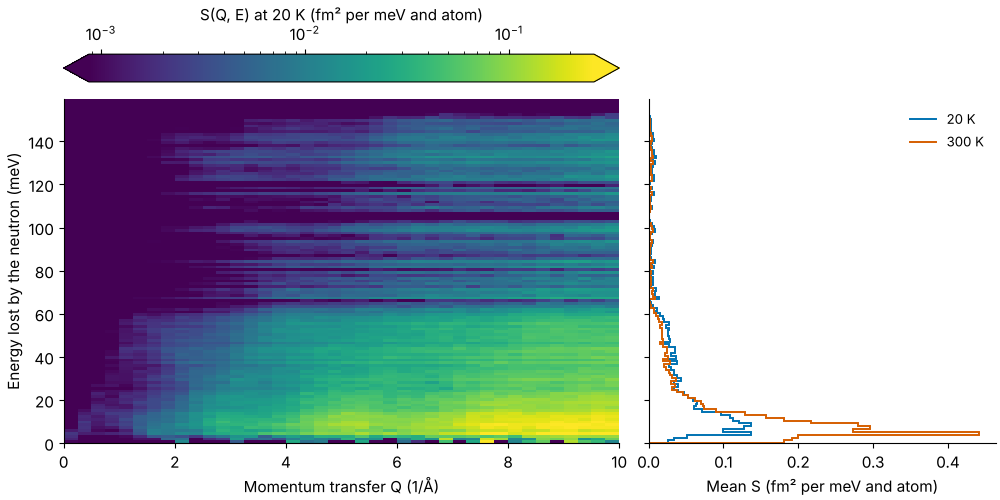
The coherent one-phonon scattering by a powder of ordering F1-28 at 20 K (left, on a logarithmic scale), and its mean over Q from 2 to 10 1/Å at two temperatures (right). The speckle comes from sampling 100 vectors in each shell of Q.

These are the peaks of the mean spectrum at 20 K. A peak is a bin, 1.31 meV wide, that stands over three combined standard errors above the dip between it and any higher one. The search starts after the first bin that lies wholly above 0.1 THz, and at most the ten highest are listed.

| Energy (meV) | THz | S (fm² per meV and atom) | Standard error of S over ten batches of directions |
| --- | --- | --- | --- |
| 4.6 | 1.11 | 0.1373 | ±0.0044 |
| 8.5 | 2.06 | 0.1373 | ±0.0027 |
| 19.0 | 4.59 | 0.0648 | ±0.0009 |
| 26.8 | 6.48 | 0.0388 | ±0.0009 |
| 29.4 | 7.12 | 0.0431 | ±0.0007 |
| 37.3 | 9.01 | 0.0380 | ±0.0004 |
| 39.9 | 9.65 | 0.0365 | ±0.0006 |
| 42.5 | 10.28 | 0.0354 | ±0.0006 |
| 47.7 | 11.54 | 0.0280 | ±0.0002 |
| 55.6 | 13.44 | 0.0274 | ±0.0005 |

## Ordering F1-1

The phonons are the learned potential's, from a supercell of 2968 atoms. In each of 40 shells of Q, 0.25 1/Å thick, 100 vectors were drawn at random. The table gives S(Q, E) in thousandths of fm² per meV and atom, averaged over ranges of Q in 1/Å. Empty rows are skipped. Below the optical modes the scattering comes from few of the vectors, and is the least sure. Warming fills the low modes, but its thermal factor also weakens every one-phonon line, so the warm spectrum can lie under the cold one at high energies.

| Energy (meV) | 20 K, Q 0 to 2 | 20 K, Q 2 to 4 | 20 K, Q 4 to 6 | 20 K, Q 6 to 8 | 20 K, Q 8 to 10 | 300 K, Q 2 to 10 |
| --- | --- | --- | --- | --- | --- | --- |
| 0.0 to 2.6 | 0.7 | 4.0 | 12.0 | 58.0 | 32.9 | 169.2 |
| 2.6 to 5.2 | 2.9 | 20.3 | 64.6 | 117.8 | 185.5 | 335.5 |
| 5.2 to 7.8 | 3.5 | 25.2 | 77.3 | 132.6 | 205.5 | 279.3 |
| 7.8 to 10.5 | 3.3 | 29.7 | 92.9 | 144.3 | 227.6 | 240.1 |
| 10.5 to 13.1 | 3.2 | 25.8 | 81.6 | 132.7 | 202.0 | 170.4 |
| 13.1 to 15.7 | 2.9 | 22.4 | 70.4 | 111.5 | 167.4 | 122.2 |
| 15.7 to 18.3 | 1.8 | 15.9 | 46.8 | 79.1 | 116.2 | 76.7 |
| 18.3 to 20.9 | 1.6 | 14.3 | 41.0 | 67.5 | 102.1 | 60.8 |
| 20.9 to 23.5 | 1.5 | 13.8 | 38.9 | 60.2 | 93.6 | 51.2 |
| 23.5 to 26.1 | 1.2 | 10.2 | 30.8 | 44.6 | 66.9 | 35.8 |
| 26.1 to 28.8 | 1.1 | 8.9 | 25.6 | 40.9 | 61.9 | 30.7 |
| 28.8 to 31.4 | 1.4 | 11.3 | 32.5 | 52.0 | 78.6 | 37.1 |
| 31.4 to 34.0 | 1.0 | 8.1 | 23.0 | 36.4 | 55.4 | 25.4 |
| 34.0 to 36.6 | 0.9 | 7.4 | 21.0 | 33.9 | 51.2 | 22.4 |
| 36.6 to 39.2 | 1.3 | 9.1 | 26.4 | 40.6 | 65.4 | 26.5 |
| 39.2 to 41.8 | 1.1 | 8.1 | 22.0 | 36.3 | 53.2 | 22.0 |
| 41.8 to 44.5 | 1.4 | 8.2 | 23.1 | 37.7 | 58.1 | 22.5 |
| 44.5 to 47.1 | 1.3 | 8.4 | 22.0 | 37.4 | 58.4 | 21.8 |
| 47.1 to 49.7 | 1.0 | 6.2 | 17.3 | 28.9 | 43.6 | 16.3 |
| 49.7 to 52.3 | 1.1 | 6.5 | 17.8 | 29.3 | 47.7 | 17.1 |
| 52.3 to 54.9 | 1.0 | 6.3 | 17.1 | 29.3 | 45.1 | 16.5 |
| 54.9 to 57.5 | 0.9 | 5.2 | 15.3 | 26.2 | 39.0 | 14.6 |
| 57.5 to 60.1 | 0.8 | 4.8 | 13.6 | 22.6 | 34.8 | 12.9 |
| 60.1 to 62.8 | 0.5 | 3.1 | 8.8 | 13.9 | 23.0 | 8.1 |
| 62.8 to 65.4 | 0.5 | 2.4 | 7.0 | 11.0 | 18.4 | 6.4 |
| 65.4 to 68.0 | 0.1 | 0.9 | 2.4 | 4.3 | 6.5 | 2.4 |
| 68.0 to 70.6 | 0.4 | 2.1 | 6.7 | 11.9 | 17.2 | 6.3 |
| 70.6 to 73.2 | 0.3 | 1.7 | 4.8 | 7.8 | 13.7 | 4.5 |
| 73.2 to 75.8 | 0.3 | 1.6 | 4.0 | 7.5 | 10.4 | 3.8 |
| 75.8 to 78.4 | 0.2 | 0.9 | 2.6 | 4.8 | 7.4 | 2.6 |
| 78.4 to 81.1 | 0.2 | 1.3 | 3.5 | 5.9 | 9.9 | 3.4 |
| 81.1 to 83.7 | 0.2 | 1.5 | 3.8 | 6.5 | 10.6 | 3.7 |
| 83.7 to 86.3 | 0.1 | 0.5 | 1.6 | 2.6 | 4.7 | 1.6 |
| 86.3 to 88.9 | 0.1 | 0.5 | 1.4 | 2.1 | 3.3 | 1.2 |
| 88.9 to 91.5 | 0.1 | 0.5 | 1.4 | 2.8 | 4.5 | 1.5 |
| 91.5 to 94.1 | 0.3 | 1.2 | 3.2 | 5.8 | 9.3 | 3.3 |
| 94.1 to 96.7 | 0.1 | 0.7 | 1.4 | 2.9 | 4.3 | 1.6 |
| 96.7 to 99.4 | 0.4 | 2.9 | 6.0 | 12.3 | 18.1 | 6.5 |
| 99.4 to 102.0 | 0.3 | 1.9 | 3.7 | 8.7 | 10.6 | 4.3 |
| 102.0 to 104.6 | 0.1 | 0.8 | 1.4 | 3.3 | 4.2 | 1.6 |
| 107.2 to 109.8 | 0.1 | 0.6 | 1.4 | 3.0 | 4.2 | 1.4 |
| 109.8 to 112.4 | 0.1 | 1.1 | 2.5 | 4.0 | 6.4 | 2.1 |
| 112.4 to 115.1 | 0.2 | 1.0 | 2.3 | 3.8 | 6.3 | 2.1 |
| 115.1 to 117.7 | 0.3 | 2.0 | 3.9 | 9.1 | 12.3 | 4.3 |
| 117.7 to 120.3 | 0.0 | 0.0 | 0.0 | 0.0 | 0.0 | 0.0 |
| 120.3 to 122.9 | 0.0 | 0.4 | 0.8 | 1.7 | 2.0 | 0.8 |
| 122.9 to 125.5 | 0.1 | 1.0 | 2.0 | 4.0 | 5.2 | 2.0 |
| 125.5 to 128.1 | 0.1 | 0.4 | 0.9 | 2.2 | 2.9 | 1.1 |
| 128.1 to 130.7 | 0.4 | 3.0 | 5.4 | 12.5 | 15.5 | 5.9 |
| 130.7 to 133.4 | 0.5 | 4.2 | 7.3 | 16.5 | 19.9 | 7.9 |
| 133.4 to 136.0 | 0.2 | 2.0 | 3.9 | 9.1 | 10.5 | 4.1 |
| 136.0 to 138.6 | 0.3 | 1.6 | 3.2 | 7.0 | 9.4 | 3.5 |
| 138.6 to 141.2 | 0.4 | 1.6 | 3.2 | 7.6 | 10.2 | 3.8 |
| 141.2 to 143.8 | 0.3 | 1.3 | 2.2 | 5.5 | 7.5 | 2.7 |
| 143.8 to 146.4 | 0.2 | 1.0 | 1.8 | 4.5 | 5.8 | 2.1 |
| 146.4 to 149.0 | 0.2 | 1.0 | 1.9 | 4.4 | 6.2 | 2.2 |
| 149.0 to 151.7 | 0.2 | 1.0 | 1.8 | 4.3 | 5.3 | 2.0 |
| 151.7 to 154.3 | 0.0 | 0.1 | 0.2 | 0.6 | 0.6 | 0.2 |

These are the peaks of the mean spectrum at 20 K. A peak is a bin, 1.31 meV wide, that stands over three combined standard errors above the dip between it and any higher one. The search starts after the first bin that lies wholly above 0.1 THz, and at most the ten highest are listed.

| Energy (meV) | THz | S (fm² per meV and atom) | Standard error of S over ten batches of directions |
| --- | --- | --- | --- |
| 4.6 | 1.11 | 0.1402 | ±0.0034 |
| 8.5 | 2.05 | 0.1291 | ±0.0031 |
| 17.6 | 4.27 | 0.0688 | ±0.0016 |
| 25.5 | 6.16 | 0.0402 | ±0.0006 |
| 30.7 | 7.43 | 0.0464 | ±0.0008 |
| 38.6 | 9.33 | 0.0362 | ±0.0004 |
| 42.5 | 10.27 | 0.0333 | ±0.0005 |
| 45.1 | 10.91 | 0.0368 | ±0.0007 |
| 49.0 | 11.85 | 0.0305 | ±0.0007 |
| 52.9 | 12.80 | 0.0273 | ±0.0006 |

## Ordering F1-127

The phonons are the learned potential's, from a supercell of 2968 atoms. In each of 40 shells of Q, 0.25 1/Å thick, 100 vectors were drawn at random. The table gives S(Q, E) in thousandths of fm² per meV and atom, averaged over ranges of Q in 1/Å. Empty rows are skipped. Below the optical modes the scattering comes from few of the vectors, and is the least sure. Warming fills the low modes, but its thermal factor also weakens every one-phonon line, so the warm spectrum can lie under the cold one at high energies.

| Energy (meV) | 20 K, Q 0 to 2 | 20 K, Q 2 to 4 | 20 K, Q 4 to 6 | 20 K, Q 6 to 8 | 20 K, Q 8 to 10 | 300 K, Q 2 to 10 |
| --- | --- | --- | --- | --- | --- | --- |
| 0.0 to 2.6 | 0.6 | 4.0 | 9.7 | 69.6 | 38.8 | 192.6 |
| 2.6 to 5.2 | 2.9 | 20.0 | 64.6 | 109.2 | 182.0 | 319.8 |
| 5.2 to 7.8 | 3.6 | 24.7 | 76.7 | 129.8 | 206.6 | 275.4 |
| 7.8 to 10.5 | 3.6 | 31.6 | 97.4 | 154.3 | 239.7 | 253.6 |
| 10.5 to 13.1 | 3.1 | 25.7 | 80.8 | 128.6 | 199.5 | 168.5 |
| 13.1 to 15.7 | 2.6 | 20.3 | 63.5 | 102.2 | 153.5 | 111.6 |
| 15.7 to 18.3 | 1.8 | 15.7 | 46.4 | 75.7 | 109.5 | 74.1 |
| 18.3 to 20.9 | 1.6 | 14.2 | 41.4 | 70.9 | 106.7 | 62.9 |
| 20.9 to 23.5 | 1.7 | 15.2 | 41.9 | 66.6 | 103.2 | 56.2 |
| 23.5 to 26.2 | 1.1 | 10.2 | 30.5 | 44.8 | 69.3 | 36.3 |
| 26.2 to 28.8 | 1.1 | 9.4 | 26.9 | 41.6 | 64.8 | 31.8 |
| 28.8 to 31.4 | 1.2 | 10.1 | 28.9 | 45.9 | 69.4 | 32.7 |
| 31.4 to 34.0 | 1.1 | 9.2 | 27.4 | 42.9 | 64.7 | 29.1 |
| 34.0 to 36.6 | 1.0 | 8.4 | 22.6 | 36.8 | 56.1 | 24.2 |
| 36.6 to 39.2 | 1.0 | 6.9 | 20.7 | 31.8 | 47.2 | 20.1 |
| 39.2 to 41.8 | 1.3 | 8.8 | 24.8 | 41.1 | 60.2 | 24.3 |
| 41.8 to 44.5 | 1.3 | 8.4 | 23.7 | 39.0 | 58.5 | 22.9 |
| 44.5 to 47.1 | 1.3 | 7.5 | 20.1 | 32.7 | 51.8 | 19.4 |
| 47.1 to 49.7 | 1.1 | 7.0 | 19.6 | 31.8 | 50.9 | 18.7 |
| 49.7 to 52.3 | 1.1 | 7.1 | 19.2 | 31.8 | 49.6 | 18.4 |
| 52.3 to 54.9 | 1.1 | 6.9 | 19.5 | 33.6 | 51.9 | 18.9 |
| 54.9 to 57.5 | 1.0 | 5.6 | 15.2 | 25.9 | 39.7 | 14.4 |
| 57.5 to 60.1 | 0.8 | 4.6 | 13.6 | 22.0 | 35.8 | 12.8 |
| 60.1 to 62.8 | 0.5 | 2.7 | 7.8 | 12.7 | 20.2 | 7.4 |
| 62.8 to 65.4 | 0.3 | 1.8 | 5.1 | 8.8 | 13.4 | 4.9 |
| 65.4 to 68.0 | 0.0 | 0.0 | 0.1 | 0.1 | 0.4 | 0.1 |
| 68.0 to 70.6 | 0.4 | 2.2 | 6.8 | 11.6 | 17.8 | 6.3 |
| 70.6 to 73.2 | 0.2 | 1.3 | 3.8 | 6.6 | 10.6 | 3.6 |
| 73.2 to 75.8 | 0.2 | 0.9 | 2.5 | 4.1 | 6.9 | 2.4 |
| 75.8 to 78.5 | 0.1 | 0.6 | 1.5 | 2.7 | 4.7 | 1.6 |
| 78.5 to 81.1 | 0.3 | 1.6 | 4.7 | 7.4 | 12.4 | 4.3 |
| 81.1 to 83.7 | 0.4 | 1.9 | 4.9 | 9.1 | 14.1 | 4.9 |
| 83.7 to 86.3 | 0.4 | 2.3 | 5.7 | 10.7 | 15.7 | 5.6 |
| 86.3 to 88.9 | 0.2 | 1.3 | 3.1 | 5.8 | 9.3 | 3.2 |
| 88.9 to 91.5 | 0.1 | 0.3 | 0.9 | 1.6 | 2.4 | 0.9 |
| 91.5 to 94.1 | 0.3 | 1.3 | 3.4 | 6.1 | 9.3 | 3.4 |
| 94.1 to 96.8 | 0.1 | 0.4 | 0.9 | 1.8 | 2.7 | 1.0 |
| 96.8 to 99.4 | 0.3 | 1.9 | 4.1 | 8.5 | 12.3 | 4.4 |
| 99.4 to 102.0 | 0.2 | 1.7 | 3.2 | 7.7 | 9.7 | 3.9 |
| 102.0 to 104.6 | 0.0 | 0.1 | 0.2 | 0.5 | 0.7 | 0.3 |
| 107.2 to 109.8 | 0.0 | 0.4 | 0.8 | 1.5 | 2.1 | 0.7 |
| 109.8 to 112.5 | 0.1 | 0.4 | 1.0 | 2.0 | 2.8 | 0.9 |
| 112.5 to 115.1 | 0.0 | 0.6 | 1.2 | 2.8 | 3.8 | 1.4 |
| 115.1 to 117.7 | 0.1 | 0.8 | 1.5 | 3.4 | 4.7 | 1.7 |
| 117.7 to 120.3 | 0.1 | 0.7 | 1.3 | 3.4 | 4.1 | 1.5 |
| 120.3 to 122.9 | 0.2 | 2.1 | 3.7 | 8.4 | 10.5 | 3.9 |
| 122.9 to 125.5 | 0.3 | 2.3 | 4.6 | 9.5 | 12.9 | 4.7 |
| 125.5 to 128.1 | 0.3 | 2.2 | 4.4 | 9.2 | 12.3 | 4.5 |
| 128.1 to 130.8 | 0.4 | 2.8 | 5.3 | 12.1 | 15.7 | 5.8 |
| 130.8 to 133.4 | 0.3 | 2.3 | 4.1 | 9.4 | 11.4 | 4.5 |
| 133.4 to 136.0 | 0.2 | 1.1 | 2.2 | 4.5 | 6.0 | 2.3 |
| 136.0 to 138.6 | 0.3 | 1.6 | 3.1 | 7.2 | 9.4 | 3.5 |
| 138.6 to 141.2 | 0.4 | 2.2 | 4.0 | 10.0 | 12.5 | 4.8 |
| 141.2 to 143.8 | 0.3 | 1.6 | 2.9 | 6.5 | 8.7 | 3.3 |
| 143.8 to 146.4 | 0.2 | 0.9 | 1.9 | 4.4 | 5.6 | 2.1 |
| 146.4 to 149.1 | 0.3 | 1.3 | 2.6 | 6.1 | 7.9 | 3.0 |
| 149.1 to 151.7 | 0.0 | 0.3 | 0.6 | 1.6 | 1.9 | 0.7 |

These are the peaks of the mean spectrum at 20 K. A peak is a bin, 1.31 meV wide, that stands over three combined standard errors above the dip between it and any higher one. The search starts after the first bin that lies wholly above 0.1 THz, and at most the ten highest are listed.

| Energy (meV) | THz | S (fm² per meV and atom) | Standard error of S over ten batches of directions |
| --- | --- | --- | --- |
| 4.6 | 1.11 | 0.1398 | ±0.0032 |
| 8.5 | 2.06 | 0.1401 | ±0.0033 |
| 21.6 | 5.22 | 0.0644 | ±0.0009 |
| 30.7 | 7.43 | 0.0418 | ±0.0008 |
| 36.0 | 8.69 | 0.0363 | ±0.0007 |
| 42.5 | 10.28 | 0.0356 | ±0.0004 |
| 49.0 | 11.86 | 0.0335 | ±0.0004 |
| 53.0 | 12.80 | 0.0292 | ±0.0004 |
| 58.2 | 14.07 | 0.0196 | ±0.0003 |
| 62.1 | 15.02 | 0.0132 | ±0.0003 |

## Limits

The bars cover the sampling alone. Incoherent scattering, absorption, scattering by several phonons and the modes' widths are left out, as is which Q and E an instrument can reach. With the force constants interpolated between the supercell's own wave vectors, ordering F1-28 has imaginary modes down to 0.20i THz, which are left out of any sum that meets them. At q = (0, 0, 1/4) in the conventional cell's reciprocal axes, interpolation gives 0.20i THz, and a supercell that holds that wave vector gives 0.31 THz. So that mode is an artefact of the interpolation. With the force constants interpolated between the supercell's own wave vectors, ordering F1-1 has imaginary modes down to 0.23i THz, which are left out of any sum that meets them. At q = (0, 0, 1/3) in the conventional cell's reciprocal axes, interpolation gives 0.23i THz, and a supercell that holds that wave vector gives 0.40 THz. So that mode is an artefact of the interpolation. With the force constants interpolated between the supercell's own wave vectors, ordering F1-127 has imaginary modes down to 0.26i THz, which are left out of any sum that meets them. At q = (0, 0, 1/3) in the conventional cell's reciprocal axes, interpolation gives 0.26i THz, and a supercell that holds that wave vector gives 0.40 THz. So that mode is an artefact of the interpolation. No separate long-range electric term is added to the phonons, so the splitting of longitudinal from transverse optical modes is missing at Γ and rough near it.
